# Inelastic neutron scattering: Be2VBr8, polymorph S69

The nominal charges in Be2VBr8 are Be +2, V +4 and Br -1.

The phonons here are calculated in the learned interatomic potential that was used for the structure search.

A neutron that creates a phonon loses that phonon's energy, so the scattering at each momentum transfer Q maps the spectrum. For one mode of angular frequency ω and eigenvector e, the strength is |Σ b·exp(−Q·U·Q/2)·(Q·e)/√m|²·(n + 1)·ħ/(2ω). Σ runs over the primitive cell's N atoms, b is the natural element's coherent scattering length in pymatgen's table, U the atom's mean square displacement, m its mass and n the mode's occupation. The dynamical matrix is taken at Q with the atoms' positions in its phases, so e already holds the phase factor through which the atoms interfere. S(Q, E) is the sum of the strengths in an energy bin, averaged over the directions of Q, and divided by N and by the bin's width. Modes under 0.1 THz are left out.

## Polymorph S69

The phonons are the learned potential's, from a supercell of 1320 atoms. In each of 40 shells of Q, 0.25 1/Å thick, 100 vectors were drawn at random. The table gives S(Q, E) in thousandths of fm² per meV and atom, averaged over ranges of Q in 1/Å. Empty rows are skipped. Below the optical modes the scattering comes from few of the vectors, and is the least sure. Warming fills the low modes, but its thermal factor also weakens every one-phonon line, so the warm spectrum can lie under the cold one at high energies.

| Energy (meV) | 20 K, Q 0 to 2 | 20 K, Q 2 to 4 | 20 K, Q 4 to 6 | 20 K, Q 6 to 8 | 20 K, Q 8 to 10 | 300 K, Q 2 to 10 |
| --- | --- | --- | --- | --- | --- | --- |
| 0.0 to 2.0 | 4.2 | 76.6 | 137.8 | 212.8 | 379.6 | 551.3 |
| 2.0 to 4.1 | 21.8 | 162.9 | 437.1 | 758.7 | 1041.4 | 1020.5 |
| 4.1 to 6.1 | 29.2 | 206.4 | 510.4 | 867.5 | 1258.5 | 822.2 |
| 6.1 to 8.1 | 7.1 | 52.8 | 135.9 | 215.2 | 340.0 | 167.0 |
| 8.1 to 10.1 | 7.4 | 74.0 | 153.7 | 286.6 | 423.5 | 191.7 |
| 10.1 to 12.2 | 7.5 | 63.7 | 141.2 | 271.0 | 390.8 | 146.8 |
| 12.2 to 14.2 | 0.9 | 15.8 | 36.5 | 74.4 | 92.7 | 42.7 |
| 14.2 to 16.2 | 0.9 | 22.8 | 45.3 | 86.3 | 125.3 | 48.5 |
| 16.2 to 18.2 | 0.6 | 11.0 | 21.6 | 43.7 | 73.7 | 23.1 |
| 18.2 to 20.3 | 0.3 | 3.5 | 6.4 | 12.3 | 22.5 | 6.5 |
| 20.3 to 22.3 | 0.4 | 3.0 | 6.7 | 16.6 | 18.9 | 6.3 |
| 22.3 to 24.3 | 0.5 | 4.9 | 11.2 | 21.4 | 32.5 | 9.1 |
| 24.3 to 26.3 | 1.4 | 8.2 | 18.7 | 36.0 | 53.7 | 14.2 |
| 26.3 to 28.4 | 0.9 | 5.1 | 13.1 | 24.5 | 37.5 | 6.3 |
| 28.4 to 30.4 | 0.1 | 0.4 | 0.7 | 1.8 | 1.4 | 0.4 |
| 42.5 to 44.6 | 0.0 | 0.0 | 0.1 | 0.2 | 0.2 | 0.0 |
| 44.6 to 46.6 | 0.2 | 2.0 | 4.9 | 8.6 | 12.5 | 1.9 |
| 46.6 to 48.6 | 0.1 | 0.5 | 1.2 | 2.0 | 3.0 | 0.5 |
| 48.6 to 50.6 | 7.7 | 52.1 | 129.6 | 223.4 | 277.6 | 68.9 |
| 50.6 to 52.7 | 3.3 | 17.9 | 49.7 | 70.4 | 110.2 | 24.8 |
| 54.7 to 56.7 | 0.0 | 4.3 | 12.9 | 21.3 | 29.5 | 7.7 |
| 56.7 to 58.7 | 0.0 | 4.4 | 10.5 | 18.6 | 23.0 | 6.6 |
| 58.7 to 60.8 | 0.1 | 2.3 | 11.3 | 13.2 | 22.2 | 5.5 |
| 60.8 to 62.8 | 0.1 | 4.3 | 11.8 | 14.7 | 21.3 | 6.1 |
| 62.8 to 64.8 | 0.3 | 3.1 | 8.2 | 16.8 | 19.2 | 5.1 |
| 64.8 to 66.8 | 4.6 | 28.0 | 71.7 | 120.2 | 154.3 | 36.2 |
| 66.8 to 68.9 | 4.5 | 28.1 | 66.6 | 115.1 | 164.8 | 35.6 |
| 68.9 to 70.9 | 0.8 | 3.6 | 13.8 | 25.6 | 29.2 | 7.7 |
| 70.9 to 72.9 | 0.7 | 4.8 | 7.2 | 14.0 | 27.3 | 5.6 |
| 72.9 to 75.0 | 1.3 | 5.4 | 13.0 | 16.0 | 29.6 | 7.1 |
| 75.0 to 77.0 | 2.0 | 7.2 | 18.6 | 36.2 | 40.0 | 11.4 |
| 77.0 to 79.0 | 2.0 | 4.9 | 14.1 | 20.8 | 31.3 | 7.8 |

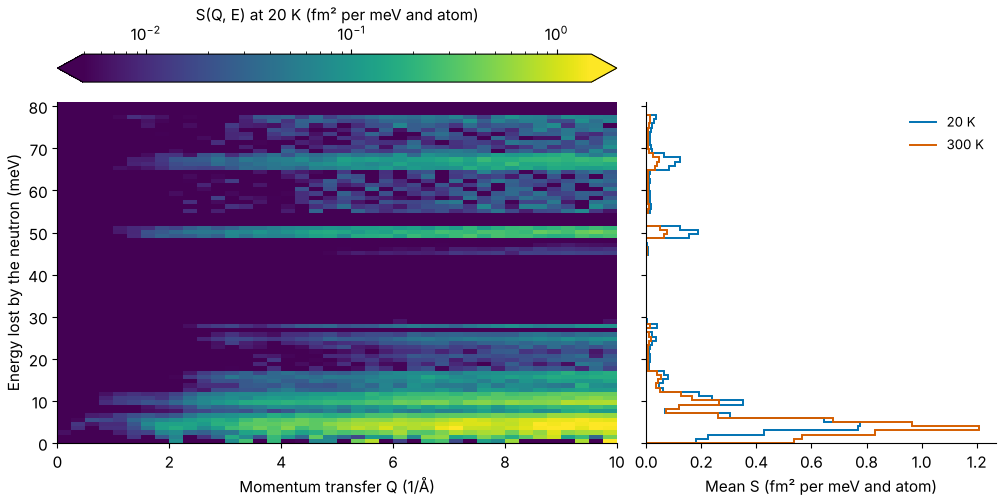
The coherent one-phonon scattering by a powder of S69 at 20 K (left, on a logarithmic scale), and its mean over Q from 2 to 10 1/Å at two temperatures (right). The speckle comes from sampling 100 vectors in each shell of Q.

These are the peaks of the mean spectrum at 20 K. A peak is a bin, 1.01 meV wide, that stands over three combined standard errors above the dip between it and any higher one. The search starts after the first bin that lies wholly above 0.1 THz, and at most the ten highest are listed.

| Energy (meV) | THz | S (fm² per meV and atom) | Standard error of S over ten batches of directions |
| --- | --- | --- | --- |
| 4.6 | 1.10 | 0.7755 | ±0.0111 |
| 9.6 | 2.33 | 0.3503 | ±0.0088 |
| 15.7 | 3.80 | 0.0796 | ±0.0026 |
| 20.8 | 5.02 | 0.0137 | ±0.0007 |
| 24.8 | 6.00 | 0.0373 | ±0.0016 |
| 27.9 | 6.74 | 0.0401 | ±0.0005 |
| 50.1 | 12.12 | 0.1865 | ±0.0067 |
| 56.2 | 13.59 | 0.0190 | ±0.0021 |
| 67.4 | 16.29 | 0.1223 | ±0.0048 |
| 77.5 | 18.74 | 0.0355 | ±0.0020 |

## Limits

As a test, six supercells were drawn from the harmonic phonons' own distribution of displacements, with zero-point motion. This is the rms force that the harmonic constants miss in them, as a share of the whole, at the first of 100, 300 and 600 K where it passes 40%. The test's supercell is smaller than the phonons', and has harmonic constants of its own. A large share need not shift an element's mean frequency much.

| T (K) | All atoms of S69 | Be | V | Br |
| --- | --- | --- | --- | --- |
| 600 | 51% | 37% | 50% | 54% |

The bars cover the sampling alone. Incoherent scattering, absorption, scattering by several phonons and the modes' widths are left out, as is which Q and E an instrument can reach. In S69 51% of the rms force at 600 K isn't harmonic, so its values at that temperature and above are rough. No separate long-range electric term is added to the phonons, so the splitting of longitudinal from transverse optical modes is missing at Γ and rough near it. The potential has no spins, and magnetic scattering is left out.
